# Isotope shifts of the vibrations: K2AgPb3AuO6, polymorph F3

The nominal charges in K2AgPb3AuO6 are K +1, Ag +1, Pb +2, Au +3 and O -2.

## Ordering F3-20 (P1)

It stands for 52% of the polymorph at 300 K. Its modes are its own, so what follows isn't averaged with other orderings.

The modes are from r²SCAN+rVV10, in our DFT code.

Changing an isotope changes the masses and leaves the force constants alone, so the shifts show which atoms each line belongs to. The dynamical matrix was built again from the force constants that were calculated for the vibrations at Γ, with each of the elements below in turn given another mass, and modes were paired by the overlap of their eigenvectors. A star marks a pair whose squared overlap is under 0.7, where the new mass mixes neighbouring modes and the shift means little. The masses are physical constants.

| Element | Usual mass (amu) | Substituted mass (amu) |
| --- | --- | --- |
| O | 15.999 | 17.999 |
| K | 39.098 | 40.962 |
| Ag | 107.868 | 108.905 |

| cm⁻¹ | Symmetry | O's share (%), and shift with ¹⁸O (cm⁻¹) | K's share (%), and shift with ⁴¹K (cm⁻¹) | Ag's share (%), and shift with ¹⁰⁹Ag (cm⁻¹) |
| --- | --- | --- | --- | --- |
| 21.7 | A | 8, -0.11 | 6, -0.03 | 8, -0.01 |
| 21.8 | A | 8, -0.11 | 5, -0.03 | 8, -0.01 |
| 24.9 | A | 7, -0.11 | 9, -0.06 | 6, -0.01 |
| 25.4 | A | 7, -0.11 | 7, -0.04 | 9, -0.01 |
| 28.4 | A | 4, -0.08 | 25, -0.17 | 8, -0.01 |
| 31.9 | A | 6, -0.13 | 0, 0.00 | 5, -0.01 |
| 36.5 | A | 4, -0.08 | 39, -0.34 | 7, -0.01 |
| 38.9 | A | 2, -0.05 | 41, -0.39 | 36, -0.07 |
| 39.3 | A | 3, -0.08 | 40, -0.39 | 10, -0.02 |
| 39.4 | A | 6, -0.14 | 5, -0.02 | 9, -0.02 |
| 40.9 | A | 3, -0.07 | 39, -0.39 | 37, -0.07 |
| 42.6 | A | 6, -0.15 | 6, -0.06 | 8, -0.02 |
| 42.7 | A | 6, -0.15 | 6, -0.05 | 7, -0.02 |
| 44.5 | A | 5, -0.13 | 15, -0.15 | 11, -0.02 |
| 45.1 | A | 5, -0.13 | 17, -0.18 | 7, -0.01 |
| 53.8 | A | 3, -0.09 | 10, -0.12 | 14, -0.04 |
| 56.5 | A | 4, -0.15 | 7, -0.10 | 17, -0.05 |
| 58.2 | A | 4, -0.14 | 5, -0.07 | 5, -0.01 |
| 59.5 | A | 4, -0.14 | 1, -0.02 | 13, -0.04 |
| 59.9 | A | 4, -0.15 | 0, -0.01 | 2, -0.01 |
| 62.5 | A | 5, -0.20 | 9, -0.14 | 7, -0.02 |
| 64.4 | A | 4, -0.16 | 3, -0.05 | 10, -0.03 |
| 65.1 | A | 3, -0.11 | 17, -0.26 | 8, -0.03 |
| 66.7 | A | 2, -0.10 | 3, -0.04 | 26, -0.08 |
| 68.9 | A | 2, -0.10 | 6, -0.11 | 22, -0.07 |
| 69.3 | A | 2, -0.09 | 8, -0.10 | 20, -0.06 |
| 70.4 | A | 2, -0.10 | 3, -0.05 | 31, -0.11 |
| 70.9 | A | 2, -0.08 | 4, -0.07 | 14, -0.05 |
| 71.4 | A | 2, -0.11 | 9, -0.15 | 23, -0.08 |
| 72.0 | A | 2, -0.07 | 1, -0.02 | 15, -0.05 |
| 73.0 | A | 1, -0.07 | 3, -0.05 | 13, -0.04 |
| 74.4 | A | 3, -0.12 | 9, -0.17 | 37, -0.13 |
| 76.2 | A | 5, -0.24 | 2, -0.04 | 21, -0.08 |
| 77.1 | A | 3, -0.14 | 9, -0.17 | 53, -0.20 |
| 79.3 | A | 4, -0.21 | 2, -0.03 | 14, -0.05 |
| 79.6 | A | 3, -0.16 | 21, -0.44 | 14, -0.05 |
| 80.9 | A | 3, -0.13 | 17, -0.25 | 18, -0.07 |
| 81.9 | A | 1, -0.07 | 20, -0.35 | 48, -0.19 |
| 84.3 | A | 6, -0.32 | 4, -0.18 | 35, -0.14 |
| 84.8 | A | 3, -0.17 | 23, -0.36* | 36, -0.15 |
| 85.0 | A | 2, -0.11 | 23, -0.48* | 37, -0.14 |
| 85.6 | A | 4, -0.20 | 17, -0.30 | 21, -0.08 |
| 87.1 | A | 4, -0.22 | 16, -0.34 | 25, -0.10 |
| 87.8 | A | 6, -0.31 | 16, -0.37 | 20, -0.08 |
| 95.0 | A | 3, -0.16 | 76, -1.71 | 10, -0.05 |
| 97.4 | A | 1, -0.09 | 76, -1.70 | 3, -0.01 |
| 97.9 | A | 2, -0.11 | 73, -1.63 | 6, -0.03 |
| 98.8 | A | 2, -0.12 | 69, -1.55 | 5, -0.02 |
| 103.0 | A | 4, -0.25 | 53, -1.26 | 14, -0.07 |
| 105.5 | A | 10, -0.64 | 3, -0.06 | 3, -0.02 |
| 109.6 | A | 3, -0.19 | 55, -1.41 | 13, -0.07 |
| 109.8 | A | 3, -0.19 | 55, -1.46 | 11, -0.06 |
| 110.8 | A | 1, -0.07 | 68, -1.72 | 11, -0.06 |
| 116.4 | A | 3, -0.20 | 14, -0.39 | 2, -0.01 |
| 118.8 | A | 3, -0.22 | 25, -0.67 | 3, -0.02 |
| 119.3 | A | 3, -0.25 | 20, -0.54 | 6, -0.03 |
| 123.0 | A | 5, -0.47 | 7, -0.28 | 9, -0.06 |
| 123.4 | A | 6, -0.33 | 8, -0.25 | 13, -0.07 |
| 124.0 | A | 4, -0.32 | 23, -0.54 | 3, -0.02 |
| 127.2 | A | 9, -0.67 | 12, -0.33 | 25, -0.15 |
| 130.8 | A | 10, -0.76 | 25, -0.70 | 38, -0.24 |
| 141.0 | A | 6, -0.53 | 5, -0.24 | 1, -0.01 |
| 141.7 | A | 5, -0.45 | 8, -0.26 | 4, -0.03 |
| 143.3 | A | 5, -0.46 | 6, -0.21 | 9, -0.06 |
| 143.8 | A | 5, -0.45 | 5, -0.18 | 3, -0.02 |
| 148.5 | A | 6, -0.55 | 3, -0.13 | 10, -0.07 |
| 153.0 | A | 8, -0.80 | 14, -0.54 | 21, -0.15 |
| 153.9 | A | 8, -0.80 | 27, -1.84* | 25, -0.19 |
| 156.0 | A | 4, -0.35 | 69, -1.66* | 6, -0.04 |
| 157.4 | A | 7, -0.72 | 40, -1.90 | 20, -0.15 |
| 159.2 | A | 2, -0.26 | 84, -2.92 | 1, -0.01 |
| 160.6 | A | 3, -0.34 | 75, -2.86 | 5, -0.04 |
| 161.8 | A | 3, -0.28 | 74, -2.07 | 6, -0.04 |
| 175.3 | A | 96, -9.58 | 1, -0.04 | 0, 0.00 |
| 181.9 | A | 92, -9.52 | 5, -0.21 | 1, -0.01 |
| 185.1 | A | 92, -9.74 | 4, -0.17 | 1, -0.01 |
| 203.5 | A | 85, -10.34 | 11, -0.48 | 1, -0.01 |
| 206.3 | A | 6, -0.58 | 91, -4.47 | 0, 0.00 |
| 212.3 | A | 4, -0.57 | 85, -4.13 | 1, -0.01 |
| 213.5 | A | 9, -0.90 | 79, -3.77 | 1, -0.01 |
| 215.4 | A | 6, -0.82 | 80, -3.95 | 1, -0.01 |
| 226.0 | A | 9, -1.52* | 88, -4.63 | 0, 0.00 |
| 226.6 | A | 9, -2.59* | 89, -4.72 | 0, 0.00 |
| 226.8 | A | 8, -1.29 | 91, -4.75 | 0, 0.00 |
| 227.5 | A | 4, -0.70 | 95, -4.98 | 0, 0.00 |
| 240.0 | A | 93, -11.58 | 3, -0.13 | 1, -0.01 |
| 261.2 | A | 89, -13.04 | 6, -0.36 | 1, -0.01 |
| 266.4 | A | 90, -13.49 | 6, -0.31 | 1, -0.01 |
| 268.7 | A | 90, -13.42 | 5, -0.29 | 0, 0.00 |
| 278.1 | A | 96, -15.25 | 1, -0.09 | 1, -0.01 |
| 284.8 | A | 96, -15.62 | 2, -0.10 | 0, 0.00 |
| 286.7 | A | 97, -15.83 | 1, -0.06 | 0, -0.01 |
| 288.5 | A | 98, -16.21 | 0, -0.03 | 0, 0.00 |
| 291.2 | A | 97, -16.20 | 1, -0.04 | 0, -0.01 |
| 292.0 | A | 99, -16.53 | 0, -0.02 | 0, 0.00 |
| 295.2 | A | 97, -16.35 | 1, -0.09 | 1, -0.01 |
| 296.9 | A | 97, -16.45 | 1, -0.09 | 1, -0.01 |
| 300.7 | A | 98, -16.73 | 1, -0.07 | 0, 0.00 |
| 305.5 | A | 97, -16.85 | 2, -0.12 | 0, 0.00 |
| 308.1 | A | 97, -17.07 | 1, -0.08 | 1, -0.01 |
| 312.7 | A | 98, -17.48 | 1, -0.04 | 0, 0.00 |
| 318.5 | A | 98, -17.82 | 0, -0.02 | 0, 0.00 |
| 319.9 | A | 98, -17.89 | 0, -0.02 | 0, 0.00 |
| 321.1 | A | 99, -18.10 | 0, -0.01 | 0, 0.00 |
| 324.6 | A | 97, -18.05 | 1, -0.06 | 1, -0.01 |
| 340.9 | A | 91, -17.67 | 4, -0.32 | 0, -0.01 |
| 343.9 | A | 96, -18.98 | 0, -0.03 | 0, 0.00 |
| 344.3 | A | 97, -19.04 | 0, -0.02 | 0, 0.00 |
| 345.6 | A | 99, -19.48 | 0, -0.01 | 0, 0.00 |
| 352.2 | A | 91, -18.29 | 0, -0.01 | 1, -0.01 |
| 356.1 | A | 95, -19.23 | 1, -0.09 | 0, 0.00 |
| 356.5 | A | 95, -19.30 | 1, -0.10 | 0, -0.01 |
| 357.1 | A | 95, -19.39 | 1, -0.07 | 0, 0.00 |
| 357.7 | A | 97, -19.67 | 1, -0.10 | 0, -0.01 |
| 366.6 | A | 96, -20.06 | 0, 0.00 | 0, 0.00 |
| 370.3 | A | 93, -19.70 | 1, -0.06 | 1, -0.02 |
| 373.1 | A | 92, -19.70 | 1, -0.07 | 1, -0.02 |
| 375.7 | A | 91, -19.61 | 1, -0.12 | 2, -0.04 |
| 379.8 | A | 93, -20.12 | 1, -0.06 | 2, -0.03 |
| 383.4 | A | 94, -20.65 | 1, -0.07 | 1, -0.02 |
| 384.7 | A | 95, -20.88 | 0, -0.03 | 1, -0.02 |
| 393.6 | A | 90, -20.07 | 0, -0.04 | 2, -0.04 |
| 397.2 | A | 95, -21.53 | 0, -0.04 | 2, -0.03 |
| 398.5 | A | 95, -21.63 | 0, -0.04 | 1, -0.03 |
| 401.3 | A | 94, -21.43* | 3, -0.23 | 2, -0.04 |
| 402.2 | A | 98, -22.70* | 0, -0.02 | 0, 0.00 |
| 407.3 | A | 93, -21.55 | 0, -0.01 | 2, -0.03 |
| 412.2 | A | 93, -21.80 | 0, -0.01 | 1, -0.02 |
| 414.4 | A | 93, -21.86 | 0, 0.00 | 0, -0.01 |
| 419.3 | A | 93, -22.19 | 0, -0.03 | 1, -0.01 |
| 420.5 | A | 91, -21.91 | 1, -0.09 | 1, -0.02 |
| 421.3 | A | 92, -21.99 | 0, -0.05 | 0, -0.01 |
| 422.7 | A | 92, -22.09 | 1, -0.05 | 0, 0.00 |
| 449.4 | A | 99, -25.44 | 0, -0.05 | 0, 0.00 |
| 451.8 | A | 99, -25.58 | 0, -0.03 | 0, 0.00 |
| 452.7 | A | 99, -25.62 | 0, -0.03 | 0, 0.00 |
| 455.9 | A | 99, -25.90 | 0, -0.01 | 0, 0.00 |
| 463.0 | A | 98, -25.88 | 0, -0.01 | 1, -0.02 |
| 468.5 | A | 99, -26.46 | 0, -0.01 | 0, 0.00 |
| 478.7 | A | 98, -26.80 | 0, 0.00 | 0, 0.00 |
| 497.6 | A | 96, -27.35 | 0, -0.01 | 2, -0.05 |
| 507.0 | A | 86, -24.91 | 0, 0.00 | 11, -0.27 |
| 516.0 | A | 87, -25.45 | 0, -0.01 | 12, -0.29 |
| 524.3 | A | 88, -26.17 | 0, -0.03 | 10, -0.26 |
| 540.3 | A | 94, -28.99 | 0, -0.01 | 1, -0.02 |
| 550.1 | A | 91, -28.42 | 0, -0.01 | 8, -0.22 |
| 571.7 | A | 93, -30.60 | 0, 0.00 | 1, -0.02 |
| 572.9 | A | 92, -29.93 | 0, 0.00 | 1, -0.02 |
| 575.4 | A | 92, -30.38 | 0, -0.01 | 1, -0.04 |
| 578.2 | A | 96, -31.77* | 0, -0.01 | 0, 0.00 |
| 579.6 | A | 99, -32.42* | 0, 0.00 | 1, -0.02 |
| 584.0 | A | 98, -32.56 | 0, 0.00 | 0, -0.01 |
| 584.7 | A | 99, -33.04 | 0, 0.00 | 1, -0.02 |

For a small change of mass, or a mode that the element dominates, and unless the mode mixes with a near one of its own symmetry, a shift is close to ω[√(1 − s(1 − m/m′)) − 1], where m and m′ are the two masses and s is the element's share of the kinetic energy. That is exact for a diatomic molecule, and for any mode to first order in the change of mass. For the mode at 585 cm⁻¹ (A) with ¹⁸O that is 584.7 × [√(1 − 0.991 × 0.1111) − 1] = -33.12 cm⁻¹, against -33.04 from the whole matrix. The shifts are harmonic, and leave out the change of volume and the disorder of a mixture of isotopes.

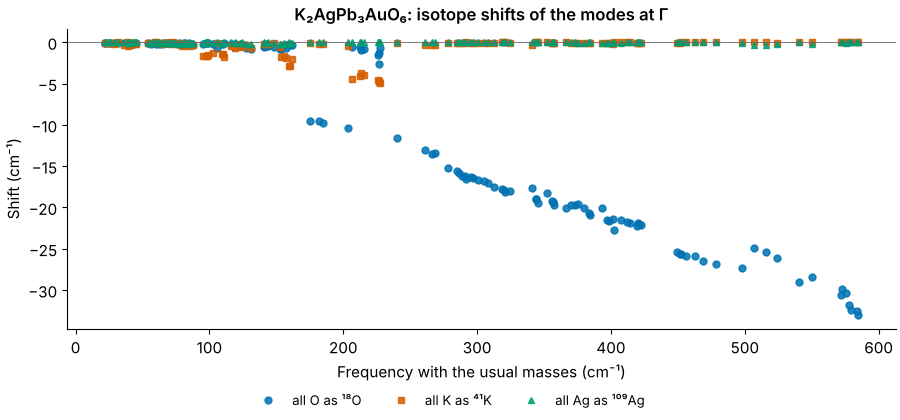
How far each real mode at Γ of ordering F3-20 (P1) moves when all atoms of one element are given another isotope's mass.

## Ordering F3-1 (P-1)

It stands for 33% of the polymorph at 300 K. Its modes are its own, so what follows isn't averaged with other orderings.

The modes are from r²SCAN+rVV10, in our DFT code.

Changing an isotope changes the masses and leaves the force constants alone, so the shifts show which atoms each line belongs to. The dynamical matrix was built again from the force constants that were calculated for the vibrations at Γ, with each of the elements below in turn given another mass, and modes were paired by the overlap of their eigenvectors. A star marks a pair whose squared overlap is under 0.7, where the new mass mixes neighbouring modes and the shift means little. The masses are physical constants.

| Element | Usual mass (amu) | Substituted mass (amu) |
| --- | --- | --- |
| O | 15.999 | 17.999 |
| K | 39.098 | 40.962 |
| Ag | 107.868 | 108.905 |

| cm⁻¹ | Symmetry | O's share (%), and shift with ¹⁸O (cm⁻¹) | K's share (%), and shift with ⁴¹K (cm⁻¹) | Ag's share (%), and shift with ¹⁰⁹Ag (cm⁻¹) |
| --- | --- | --- | --- | --- |
| 37.5 | Au | 1, -0.03 | 42, -0.37 | 21, -0.04 |
| 52.3 | Au | 3, -0.11 | 7, -0.09 | 19, -0.05 |
| 59.8 | Ag | 4, -0.15 | 0, 0.00 | 0, 0.00 |
| 61.6 | Au | 3, -0.11 | 23, -0.34 | 4, -0.01 |
| 69.4 | Au | 2, -0.09 | 25, -0.39 | 31, -0.10 |
| 72.8 | Ag | 1, -0.03 | 0, 0.00 | 0, 0.00 |
| 75.6 | Au | 6, -0.28 | 1, -0.01 | 20, -0.07 |
| 83.2 | Au | 1, -0.06 | 16, -0.29 | 58, -0.23 |
| 86.1 | Au | 4, -0.20 | 14, -0.28 | 24, -0.10 |
| 98.1 | Au | 1, -0.06 | 74, -1.67 | 4, -0.02 |
| 110.3 | Au | 1, -0.08 | 69, -1.76 | 12, -0.06 |
| 123.1 | Ag | 2, -0.15 | 0, 0.00 | 0, 0.00 |
| 124.0 | Au | 9, -0.67 | 14, -0.39 | 26, -0.16 |
| 141.5 | Au | 4, -0.39 | 11, -0.43 | 4, -0.03 |
| 155.8 | Au | 5, -0.54 | 46, -2.14 | 14, -0.10 |
| 158.9 | Au | 5, -0.49 | 52, -1.34 | 11, -0.08 |
| 176.3 | Ag | 97, -9.81 | 0, 0.00 | 0, 0.00 |
| 214.8 | Au | 5, -0.73 | 80, -3.97 | 1, -0.01 |
| 225.5 | Au | 9, -1.64 | 88, -4.60 | 0, 0.00 |
| 265.6 | Au | 83, -12.13 | 10, -0.59 | 1, -0.01 |
| 286.5 | Ag | 100, -16.31 | 0, 0.00 | 0, 0.00 |
| 289.9 | Au | 97, -16.00 | 1, -0.06 | 1, -0.01 |
| 296.8 | Ag | 100, -16.90 | 0, 0.00 | 0, 0.00 |
| 320.3 | Ag | 99, -18.09 | 0, 0.00 | 0, 0.00 |
| 341.1 | Au | 91, -17.59 | 5, -0.34 | 0, -0.01 |
| 345.4 | Ag | 99, -19.63 | 0, 0.00 | 0, 0.00 |
| 355.8 | Au | 94, -19.07 | 0, -0.01 | 0, 0.00 |
| 377.1 | Au | 91, -19.69 | 1, -0.10 | 2, -0.04 |
| 395.0 | Au | 88, -19.60 | 0, -0.04 | 3, -0.05 |
| 400.8 | Ag | 99, -22.78 | 0, 0.00 | 0, 0.00 |
| 417.9 | Au | 93, -22.29 | 0, 0.00 | 1, -0.02 |
| 454.6 | Ag | 100, -25.89 | 0, 0.00 | 0, 0.00 |
| 475.5 | Ag | 100, -27.16 | 0, 0.00 | 0, 0.00 |
| 508.3 | Au | 86, -24.82 | 0, 0.00 | 11, -0.26 |
| 570.2 | Au | 91, -29.63 | 0, 0.00 | 2, -0.05 |
| 582.1 | Ag | 100, -33.29 | 0, 0.00 | 0, 0.00 |

For a small change of mass, or a mode that the element dominates, and unless the mode mixes with a near one of its own symmetry, a shift is close to ω[√(1 − s(1 − m/m′)) − 1], where m and m′ are the two masses and s is the element's share of the kinetic energy. That is exact for a diatomic molecule, and for any mode to first order in the change of mass. For the mode at 582 cm⁻¹ (Ag) with ¹⁸O that is 582.1 × [√(1 − 1.000 × 0.1111) − 1] = -33.29 cm⁻¹, against -33.29 from the whole matrix. The shifts are harmonic, and leave out the change of volume and the disorder of a mixture of isotopes.

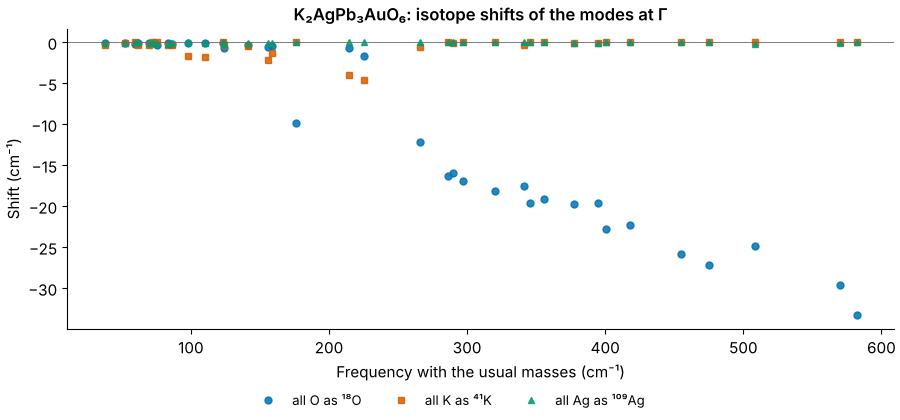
How far each real mode at Γ of ordering F3-1 (P-1) moves when all atoms of one element are given another isotope's mass.

## Ordering F3-38 (P1)

It stands for 15% of the polymorph at 300 K. Its modes are its own, so what follows isn't averaged with other orderings.

The modes are from r²SCAN+rVV10, in our DFT code. The log of the vibrations tells of the occupations.

Changing an isotope changes the masses and leaves the force constants alone, so the shifts show which atoms each line belongs to. The dynamical matrix was built again from the force constants that were calculated for the vibrations at Γ, with each of the elements below in turn given another mass, and modes were paired by the overlap of their eigenvectors. A star marks a pair whose squared overlap is under 0.7, where the new mass mixes neighbouring modes and the shift means little. The masses are physical constants.

| Element | Usual mass (amu) | Substituted mass (amu) |
| --- | --- | --- |
| K | 39.098 | 40.962 |
| Ag | 107.868 | 108.905 |
| O | 15.999 | 17.999 |

| cm⁻¹ | Symmetry | K's share (%), and shift with ⁴¹K (cm⁻¹) | Ag's share (%), and shift with ¹⁰⁹Ag (cm⁻¹) | O's share (%), and shift with ¹⁸O (cm⁻¹) |
| --- | --- | --- | --- | --- |
| 21.2 | A | 5, -0.03 | 4, 0.00 | 8, -0.10 |
| 22.3 | A | 5, -0.03 | 12, -0.01 | 8, -0.11 |
| 25.3 | A | 6, -0.04 | 4, -0.01 | 7, -0.11 |
| 25.3 | A | 10, -0.06 | 13, -0.02 | 7, -0.11 |
| 28.4 | A | 26, -0.17 | 6, -0.01 | 4, -0.08 |
| 31.9 | A | 0, 0.00 | 5, -0.01 | 6, -0.13 |
| 37.4 | A | 46, -0.40 | 45, -0.08 | 3, -0.06 |
| 39.1 | A | 45, -0.44 | 3, -0.01 | 3, -0.07 |
| 39.4 | A | 38, -0.37 | 9, -0.02 | 4, -0.09 |
| 39.4 | A | 6, -0.02 | 7, -0.01 | 6, -0.14 |
| 41.2 | A | 41, -0.41 | 32, -0.06 | 2, -0.05 |
| 41.9 | A | 4, -0.04 | 3, -0.01 | 6, -0.15 |
| 43.3 | A | 5, -0.05 | 14, -0.03 | 6, -0.16 |
| 44.6 | A | 10, -0.10 | 9, -0.02 | 6, -0.16 |
| 45.3 | A | 18, -0.19 | 8, -0.02 | 4, -0.12 |
| 54.0 | A | 9, -0.12 | 14, -0.04 | 3, -0.09 |
| 57.0 | A | 6, -0.08 | 1, 0.00 | 3, -0.12 |
| 59.6 | A | 1, 0.00 | 15, -0.04 | 4, -0.15 |
| 59.7 | A | 12, -0.20 | 17, -0.05 | 5, -0.17 |
| 59.9 | A | 0, 0.00 | 3, -0.01 | 4, -0.15 |
| 63.4 | A | 1, -0.01 | 12, -0.04 | 5, -0.21 |
| 63.7 | A | 6, -0.10 | 11, -0.03 | 3, -0.14 |
| 65.3 | A | 11, -0.18 | 10, -0.03 | 3, -0.11 |
| 67.6 | A | 7, 0.00* | 25, -0.10* | 3, -0.14* |
| 67.7 | A | 9, -0.24* | 27, -0.07* | 3, -0.11* |
| 69.0 | A | 0, -0.01 | 10, -0.03 | 2, -0.08 |
| 70.6 | A | 4, -0.06 | 22, -0.08 | 2, -0.11 |
| 71.2 | A | 8, -0.12 | 10, -0.03 | 1, -0.06 |
| 71.5 | A | 2, -0.04 | 8, -0.03 | 1, -0.06 |
| 72.0 | A | 0, 0.00 | 3, -0.01 | 1, -0.04 |
| 72.6 | A | 6, -0.10 | 43, -0.15 | 3, -0.11 |
| 73.7 | A | 6, -0.11 | 58, -0.20 | 4, -0.18 |
| 76.5 | A | 3, -0.06 | 25, -0.09 | 5, -0.23 |
| 77.0 | A | 17, -0.33 | 33, -0.13 | 3, -0.13 |
| 79.5 | A | 7, -0.13 | 16, -0.06 | 3, -0.17 |
| 80.1 | A | 30, -0.58 | 14, -0.06 | 2, -0.09 |
| 81.4 | A | 9, -0.13 | 22, -0.09 | 5, -0.24 |
| 81.4 | A | 17, -0.27 | 30, -0.11 | 3, -0.14 |
| 83.9 | A | 0, -0.01 | 19, -0.08 | 6, -0.32 |
| 84.1 | A | 15, -0.30 | 52, -0.21 | 2, -0.11 |
| 85.6 | A | 32, -0.62 | 32, -0.13 | 1, -0.07 |
| 85.8 | A | 18, -0.34 | 42, -0.17 | 3, -0.14 |
| 86.0 | A | 11, -0.24 | 18, -0.07 | 6, -0.34 |
| 89.1 | A | 19, -0.44 | 27, -0.11 | 6, -0.31 |
| 94.8 | A | 76, -1.71 | 10, -0.04 | 2, -0.14 |
| 97.5 | A | 73, -1.65 | 8, -0.04 | 1, -0.08 |
| 97.6 | A | 76, -1.69 | 3, -0.01 | 2, -0.10 |
| 98.6 | A | 67, -1.48 | 6, -0.03 | 2, -0.14 |
| 102.8 | A | 55, -1.29 | 14, -0.07 | 4, -0.23 |
| 105.3 | A | 2, -0.05 | 4, -0.02 | 10, -0.65 |
| 109.6 | A | 51, -1.33 | 3, -0.02 | 3, -0.18 |
| 110.0 | A | 57, -1.47 | 16, -0.09 | 2, -0.17 |
| 111.4 | A | 68, -1.74 | 10, -0.06 | 1, -0.09 |
| 116.4 | A | 14, -0.40 | 2, -0.01 | 3, -0.20 |
| 118.7 | A | 28, -0.72 | 3, -0.02 | 3, -0.23 |
| 119.7 | A | 16, -0.42 | 3, -0.01 | 3, -0.19 |
| 122.6 | A | 24, -0.68 | 18, -0.11 | 7, -0.54 |
| 123.2 | A | 0, 0.00 | 0, 0.00 | 2, -0.15 |
| 125.1 | A | 7, -0.19 | 6, -0.04 | 6, -0.44 |
| 127.6 | A | 19, -0.59 | 40, -0.24 | 11, -0.83 |
| 129.2 | A | 30, -0.78 | 29, -0.18 | 8, -0.62 |
| 141.6 | A | 5, -0.22 | 0, 0.00 | 6, -0.50 |
| 141.6 | A | 11, -0.42 | 5, -0.03 | 5, -0.42 |
| 141.9 | A | 1, -0.03 | 1, -0.01 | 7, -0.60 |
| 144.5 | A | 6, -0.24 | 14, -0.09 | 5, -0.42 |
| 147.3 | A | 3, -0.12 | 2, -0.01 | 5, -0.48 |
| 152.8 | A | 15, -0.49 | 20, -0.14 | 8, -0.79 |
| 154.3 | A | 25, -1.78* | 27, -0.20 | 8, -0.79 |
| 155.0 | A | 86, -3.08 | 1, -0.01 | 2, -0.16 |
| 156.6 | A | 69, -1.52* | 8, -0.05 | 4, -0.41 |
| 159.0 | A | 51, -2.55 | 17, -0.14 | 6, -0.72 |
| 160.5 | A | 50, -1.29* | 16, -0.11 | 6, -0.46 |
| 163.8 | A | 88, -3.05 | 1, -0.01 | 2, -0.19 |
| 175.8 | A | 1, -0.02 | 0, 0.00 | 96, -9.66 |
| 182.2 | A | 4, -0.16 | 1, -0.01 | 93, -9.63 |
| 190.4 | A | 4, -0.16 | 1, 0.00 | 92, -10.03 |
| 198.5 | A | 7, -0.41 | 1, -0.01 | 89, -10.21 |
| 205.9 | A | 91, -4.29 | 0, 0.00 | 5, -0.56 |
| 210.7 | A | 85, -4.11 | 1, -0.01 | 4, -0.50 |
| 213.5 | A | 82, -4.02 | 1, -0.01 | 6, -0.71 |
| 215.4 | A | 81, -3.98 | 1, -0.01 | 6, -0.85 |
| 226.4 | A | 87, -4.63 | 0, 0.00 | 10, -2.03 |
| 226.8 | A | 89, -4.67 | 0, 0.00 | 9, -1.51 |
| 227.3 | A | 91, -4.81 | 0, 0.00 | 7, -1.29 |
| 228.0 | A | 95, -4.98 | 0, 0.00 | 4, -0.66 |
| 243.7 | A | 1, -0.02 | 1, -0.01 | 95, -13.13 |
| 253.0 | A | 8, -0.42 | 2, -0.02 | 87, -12.00 |
| 267.8 | A | 9, -0.49 | 1, -0.01 | 86, -12.61 |
| 269.3 | A | 3, -0.16 | 0, 0.00 | 93, -14.34 |
| 276.6 | A | 1, -0.08 | 1, -0.01 | 97, -15.18 |
| 281.3 | A | 1, -0.09 | 1, -0.02 | 96, -15.40 |
| 287.4 | A | 0, -0.03 | 0, 0.00 | 98, -16.09 |
| 289.4 | A | 0, -0.02 | 0, 0.00 | 98, -16.24 |
| 290.8 | A | 2, -0.11 | 1, -0.01 | 96, -15.94 |
| 292.0 | A | 0, -0.02 | 0, 0.00 | 99, -16.54 |
| 294.7 | A | 1, -0.08 | 1, -0.01 | 97, -16.33 |
| 298.5 | A | 1, -0.05 | 0, 0.00 | 98, -16.69 |
| 299.5 | A | 1, -0.09 | 1, -0.01 | 96, -16.48 |
| 302.2 | A | 2, -0.16 | 0, -0.01 | 96, -16.53 |
| 310.1 | A | 1, -0.07 | 0, 0.00 | 98, -17.27 |
| 312.5 | A | 1, -0.04 | 0, 0.00 | 98, -17.45 |
| 318.5 | A | 0, -0.01 | 0, 0.00 | 98, -17.88 |
| 319.2 | A | 0, -0.01 | 0, 0.00 | 98, -17.91 |
| 321.4 | A | 0, -0.01 | 0, 0.00 | 98, -18.08 |
| 324.2 | A | 1, -0.08 | 1, -0.01 | 97, -17.97 |
| 340.5 | A | 4, -0.31 | 0, 0.00 | 91, -17.74 |
| 343.8 | A | 0, -0.03 | 0, 0.00 | 96, -18.93 |
| 343.9 | A | 0, -0.03 | 0, 0.00 | 96, -18.98 |
| 345.2 | A | 0, 0.00 | 0, 0.00 | 99, -19.42 |
| 352.0 | A | 0, -0.01 | 1, -0.01 | 91, -18.33 |
| 355.9 | A | 2, -0.13 | 0, -0.01 | 95, -19.26 |
| 356.5 | A | 1, -0.12 | 0, 0.00 | 95, -19.41 |
| 356.9 | A | 0, -0.04 | 0, 0.00 | 94, -19.29 |
| 357.7 | A | 1, -0.08 | 1, -0.01 | 97, -19.66 |
| 366.4 | A | 0, 0.00 | 0, 0.00 | 96, -20.05 |
| 370.8 | A | 1, -0.06 | 0, -0.01 | 93, -19.79 |
| 374.0 | A | 1, -0.11 | 4, -0.06 | 89, -18.98 |
| 376.1 | A | 1, -0.09 | 1, -0.02 | 92, -19.85 |
| 380.3 | A | 0, -0.02 | 1, -0.02 | 95, -20.59 |
| 381.2 | A | 1, -0.06 | 1, -0.01 | 95, -20.62 |
| 385.9 | A | 1, -0.06 | 0, 0.00 | 95, -20.94 |
| 393.6 | A | 1, -0.08 | 3, -0.05 | 90, -20.12 |
| 397.8 | A | 0, -0.03 | 1, -0.02 | 96, -21.94 |
| 398.2 | A | 1, -0.09 | 3, -0.05 | 94, -21.33 |
| 402.8 | A | 0, -0.01 | 1, -0.01 | 98, -22.64 |
| 403.4 | A | 2, -0.18 | 1, -0.02 | 94, -21.60 |
| 407.1 | A | 0, 0.00 | 1, -0.03 | 93, -21.49 |
| 412.0 | A | 0, -0.04 | 2, -0.05 | 92, -21.70 |
| 414.6 | A | 0, -0.01 | 0, 0.00 | 93, -21.88 |
| 418.1 | A | 1, -0.10 | 1, -0.02 | 90, -21.35 |
| 419.4 | A | 0, -0.01 | 0, 0.00 | 93, -22.28 |
| 419.8 | A | 0, -0.01 | 0, -0.01 | 94, -22.41 |
| 423.4 | A | 1, -0.09 | 0, 0.00 | 91, -22.00 |
| 450.0 | A | 1, -0.05 | 0, 0.00 | 99, -25.44 |
| 451.9 | A | 0, -0.03 | 0, -0.01 | 99, -25.54 |
| 452.8 | A | 0, -0.02 | 0, 0.00 | 99, -25.69 |
| 454.3 | A | 0, 0.00 | 0, 0.00 | 99, -25.78 |
| 458.9 | A | 0, 0.00 | 0, -0.01 | 98, -25.83 |
| 473.8 | A | 0, -0.02 | 2, -0.05 | 97, -26.27 |
| 478.3 | A | 0, 0.00 | 0, 0.00 | 98, -26.76 |
| 506.0 | A | 0, -0.01 | 6, -0.14 | 93, -26.83 |
| 510.3 | A | 0, 0.00 | 12, -0.29 | 86, -24.83 |
| 523.1 | A | 0, -0.03 | 10, -0.25 | 87, -26.00 |
| 537.6 | A | 0, 0.00 | 6, -0.15 | 94, -28.61 |
| 539.5 | A | 0, -0.01 | 1, -0.03 | 94, -29.06 |
| 541.4 | A | 0, -0.01 | 0, 0.00 | 94, -28.96 |
| 558.4 | A | 0, -0.02 | 10, -0.27 | 89, -28.31 |
| 572.0 | A | 0, 0.00 | 0, 0.00 | 95, -31.09 |
| 573.0 | A | 0, 0.00 | 2, -0.04 | 93, -30.36 |
| 577.4 | A | 0, -0.01 | 1, -0.03 | 96, -31.59 |
| 579.0 | A | 0, -0.01 | 1, -0.02 | 95, -31.61 |
| 583.7 | A | 0, 0.00 | 0, -0.01 | 98, -32.65 |
| 584.2 | A | 0, 0.00 | 0, 0.00 | 98, -32.42 |

For a small change of mass, or a mode that the element dominates, and unless the mode mixes with a near one of its own symmetry, a shift is close to ω[√(1 − s(1 − m/m′)) − 1], where m and m′ are the two masses and s is the element's share of the kinetic energy. That is exact for a diatomic molecule, and for any mode to first order in the change of mass. For the mode at 584 cm⁻¹ (A) with ¹⁸O that is 583.7 × [√(1 − 0.982 × 0.1111) − 1] = -32.77 cm⁻¹, against -32.65 from the whole matrix. The shifts are harmonic, and leave out the change of volume and the disorder of a mixture of isotopes.

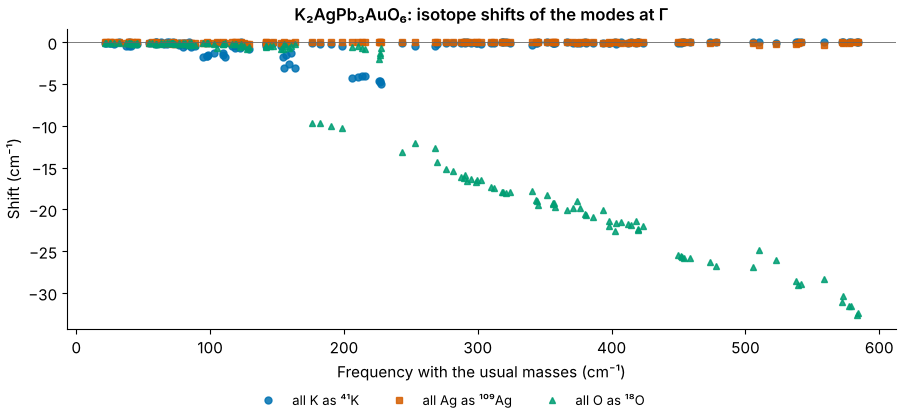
How far each real mode at Γ of ordering F3-38 (P1) moves when all atoms of one element are given another isotope's mass.
